# Polymorphs under pressure: Tl2GaRhF6, polymorph S1

DFT here is VASP in r²SCAN+rVV10.

The nominal charges in Tl2GaRhF6 are Tl +1, Ga +1, Rh +3 and F -1.

## The polymorphs of Tl2GaRhF6 under pressure

Pressure favours the denser polymorph, since its free energy rises at a rate equal to its volume. All are counted from S1, which has the lowest free energy at 300 K among those calculated in DFT, though it need not have the lowest static energy. To first order, one that lies ΔF above it and differs in volume by ΔV overtakes it at P = −ΔF/ΔV, where one GPa times one Å³ is 6.2415 meV. The static energy ΔE gives a second estimate, without vibrations or the orderings' entropy.

No new runs are needed for this. A static energy is that of the polymorph's lowest state, as it was relaxed for the ranking in r²SCAN+rVV10 without a U and with spins started parallel in those that keep moments, with no spin–orbit coupling, and a volume is the mean over its states by their shares at 300 K. The free energies are those of the polymorphs' ranking, which adds the learned potential's harmonic vibrations and the orderings' entropy to DFT's energies. A relaxation settles a volume only roughly, so a ΔV within a chosen 0.5%, here 0.077 Å³/atom, is taken to leave the crossing unresolved.

| polymorph | volume (Å³/atom) | ΔV (Å³/atom) | ΔF at 300 K (meV/atom) | static ΔE (meV/atom) | crossing at 300 K (GPa) | static crossing (GPa) |
| --- | --- | --- | --- | --- | --- | --- |
| S1 | 15.460 | 0.000 | 0.00 | 0.00 | — | — |
| S2 | 15.581 | +0.121 | +5.86 | +7.49 | none | none |
| S3 | 15.534 | +0.074 | +6.67 | +7.87 | unresolved | unresolved |
| S6 | 15.822 | +0.362 | +7.73 | +11.70 | none | none |
| S880 | 15.212 | -0.248 | +9.84 | +34.28 | 6.36 | above 10.4 |
| S5 | 15.706 | +0.246 | +10.18 | +11.51 | none | none |
| S8 | 15.667 | +0.207 | +10.87 | +12.86 | none | none |
| S9 | 15.644 | +0.184 | +12.84 | +15.11 | none | none |
| S51 | 15.363 | -0.097 | +27.88 | +29.35 | above 10.4 | above 10.4 |
| S204 | 14.985 | -0.475 | +32.32 | +34.20 | above 10.4 | above 10.4 |

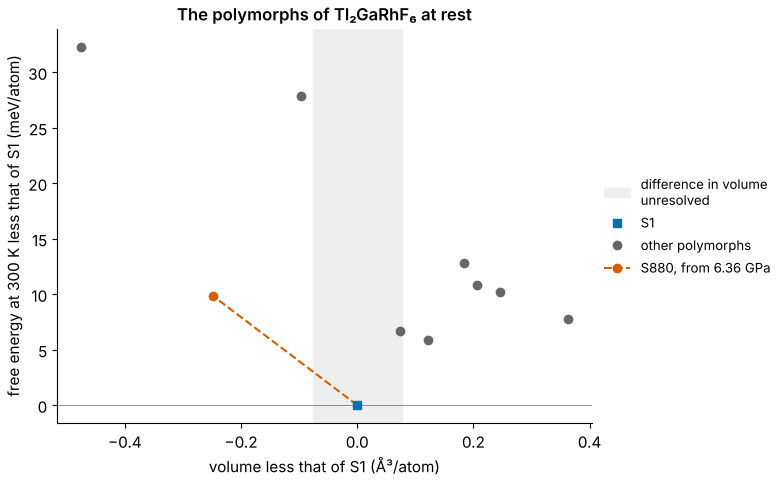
Each polymorph's free energy at 300 K against its static volume, both counted from those of S1. Pressure favours the points to the left. A dashed line leads to each polymorph that takes over, and its steepness is proportional to the pressure at which it does.

First order neglects that two polymorphs may compress differently, so it holds only at a pressure that is small beside the bulk modulus. That of S1 is 51.8 GPa, and the order is followed to a fifth of it, 10.4 GPa. At 300 K, S880 takes over from S1 at 9.84/(0.248 × 6.2415) = 6.36 GPa. Moving their difference in volume by 0.077 either way makes that 4.85 to 9.22 GPa, and each meV per atom of error in their free energies moves it by 0.65 GPa.

A takeover at over about a twelfth of the bulk modulus can be far off in first order, or not happen at all. The less dense polymorph is often the softer, so the difference in volume shrinks under pressure, which no range here covers.

### How far to trust it

The thermal terms are the learned potential's and harmonic, which is poor for a polymorph with soft modes, and nothing here measures their error. The volumes are static ones at rest, so thermal expansion is left out. Only polymorphs that were calculated in DFT are compared, so a denser one that is high at rest would be missed, and so would decomposition into other compounds. The first-order comparison has no U, whose effect on that order wasn't calculated.
